# Optical properties: Fr3Pd5, polymorph S53

Fr3Pd5 is treated as an alloy, with no charges.

It is one ordered structure, in space group P1.



Corrected below: the missing higher bands also put the plasma edges too high.

### Set-up

The cell has 16 atoms, and these vectors in Å, which fix the axes x, y and z and all fractional coordinates: a₁ = (5.2212, 0.0090, 0.0008); a₂ = (-0.0354, 9.5380, -0.0234); a₃ = (-1.5000, -0.9513, 11.3972). The ground state is that of r²SCAN+rVV10 in VASP, at 600 eV on a 7×4×3 mesh, with 234 valence electrons.

```
       N       E                     dE             d eps       ncg     rms          rms(c)
DAV:   1    -0.582134821220E+03   -0.58213E+03   -0.50246E+00 16596   0.167E+01    0.391E+00
DAV:   2    -0.582393085354E+03   -0.25826E+00   -0.51589E+00 19312   0.237E+01    0.633E+00
DAV:   3    -0.581854668325E+03    0.53842E+00   -0.19679E+00 18344   0.136E+01    0.242E+00
DAV:   4    -0.581881251338E+03   -0.26583E-01   -0.46763E-01 20304   0.507E+00    0.157E+00
DAV:   5    -0.581873711299E+03    0.75400E-02   -0.11087E-01 17408   0.355E+00    0.645E-01
DAV:   6    -0.581875465203E+03   -0.17539E-02   -0.51296E-02 17992   0.264E+00    0.565E-01
DAV:   7    -0.581872598136E+03    0.28671E-02   -0.21007E-02 18952   0.177E+00    0.282E-01
DAV:   8    -0.581872857257E+03   -0.25912E-03   -0.53630E-03 20836   0.622E-01    0.144E-01
DAV:   9    -0.581872924377E+03   -0.67120E-04   -0.11256E-03 20568   0.304E-01    0.584E-02
DAV:  10    -0.581872937350E+03   -0.12973E-04   -0.30699E-04 19448   0.208E-01    0.381E-02
DAV:  11    -0.581872944563E+03   -0.72129E-05   -0.81558E-05 15728   0.997E-02    0.190E-02
DAV:  12    -0.581872952414E+03   -0.78507E-05   -0.21174E-05  9760   0.395E-02    0.732E-03
DAV:  13    -0.581872954327E+03   -0.19132E-05   -0.53640E-06  6844   0.322E-02
   1 F= -.58187295E+03 E0= -.58185218E+03  d E =-.415565E-01
```

Its density was then held while many empty bands were found on other meshes. ε₂ is the sum of the squared dipoles of all the vertical transitions at each energy, broadened by Gaussians of 0.2 eV, and ε₁ follows from it by the Kramers–Kronig relation. This treats electrons and holes as independent, so it has no excitons, no local fields and no transitions that need a phonon. These are the optical run's main settings.

```
ENCUT = 600
NBANDS = 285
ISMEAR = 0
SIGMA = 0.2
METAGGA = R2SCAN
LUSE_VDW = True
BPARAM = 11.95
CPARAM = 0.0093
ICHARG = 11
LOPTICS = True
OMEGAMAX = 120
NEDOS = 12001
CSHIFT = 0.01
```

### Convergence

Bands cross the Fermi level, so there is no gap, and the free electrons screen light with a plasma energy ωp, which their velocities at the Fermi level set. The run has no spin. Magnetic order or a larger cell, which it doesn't allow, could open a gap. A run is complete up to its top band's lowest level, measured from the Fermi level, and VASP rounds the number of bands up to suit its processors.

On the 6×3×3 mesh VASP gives this tensor of ωp², in eV²:

```
 plasma frequency squared (from intraband transitions)
      28.533      -0.058       1.900
      -0.058       1.100      -1.311
       1.900      -1.311      15.871
```

On the 6×4×3 mesh VASP gives this tensor of ωp², in eV²:

```
 plasma frequency squared (from intraband transitions)
      27.130      -0.230       2.306
      -0.230       1.335      -1.339
       2.306      -1.339      15.180
```

On the 7×4×3 mesh VASP gives this tensor of ωp², in eV²:

```
 plasma frequency squared (from intraband transitions)
      12.232      -0.103       0.664
      -0.103       1.796      -1.294
       0.664      -1.294      14.947
```

| Mesh | Distinct points | Bands | Complete to (eV) | ωp² along x (eV²) | Along y | Along z |
| --- | --- | --- | --- | --- | --- | --- |
| 6×3×3 | 28 | 288 | 20.2 | 28.53 | 1.10 | 15.87 |
| 6×4×3 | 38 | 288 | 20.19 | 27.13 | 1.33 | 15.18 |
| 7×4×3 | 43 | 288 | 20.22 | 12.23 | 1.80 | 14.95 |

A metal's sums are rough, so the meshes are averaged. The free electrons add −ωp² / (ω (ω + iγ)) to the tensor, with an assumed damping γ of 0.1 eV. VASP's mean ωp² is 13.125 eV², whose root is 3.62 eV. That is rough, and its filling is smeared by 0.2 eV. The calculation of the carriers, which interpolates the bands to a far denser mesh, gave principal plasma energies of 1.267, 3.349 and 3.564 eV. Those are used from here on, along their own axes: 1.267 eV along (0.00, 1.00, 0.09), 3.349 eV along (0.41, -0.08, 0.91) and 3.564 eV along (0.91, 0.04, -0.41).

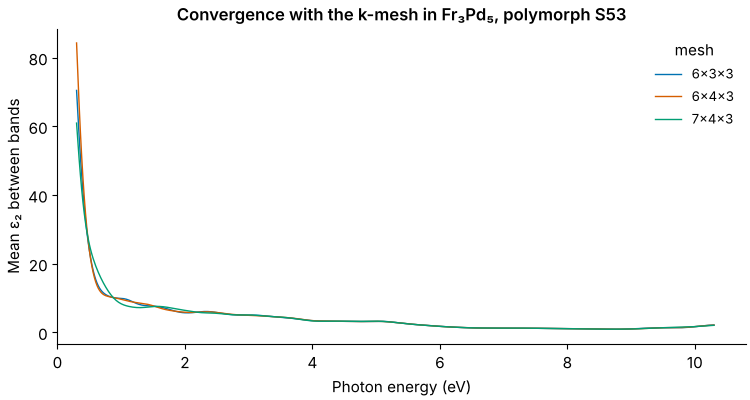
The mean ε₂ of transitions between bands on each k-mesh, as calculated, with no shift and no further smoothing.

### The spectrum

 These are rows of VASP's imaginary part, every 0.1 eV and then every 0.5, on the 7×4×3 mesh, which has only the transitions between bands.

```
  frequency dependent IMAGINARY DIELECTRIC FUNCTION (independent particle, no local field effects) density-density
     E(ev)      X         Y         Z
    0.100000   96.525402   14.685919   94.653561
    0.200000  113.952231   21.467514  115.728633
    0.300000   77.109712   21.408289   84.366896
    0.400000   43.273115   19.118413   51.469069
    0.500000   27.138842   15.898904   34.033133
    0.600000   19.684299   12.225936   26.233753
    0.700000   15.250380    9.415839   20.814367
    0.800000   12.295910    7.424254   16.146367
    0.900000   10.255567    5.673399   13.107185
    1.000000    9.155573    4.418025   11.444251
    1.100000    8.813097    3.835676   10.359030
    1.200000    8.746971    3.685836    9.546477
    1.300000    8.859653    3.768171    9.057317
    1.400000    9.224050    3.955097    8.905055
    1.500000    9.666872    4.125690    8.846489
    1.600000    9.960921    4.236867    8.525080
    1.700000    9.871917    4.376299    7.925762
    1.800000    9.260033    4.613376    7.364198
    1.900000    8.352595    4.869324    6.994385
    2.000000    7.477897    5.088099    6.716953
    2.100000    6.722200    5.356666    6.320958
    2.200000    6.127714    5.758526    5.718766
    2.300000    5.778856    6.242318    5.129183
    2.400000    5.580485    6.598844    4.792775
    2.500000    5.342738    6.664362    4.695268
    2.600000    5.023196    6.532279    4.645191
    2.700000    4.720835    6.406892    4.512685
    2.800000    4.533787    6.438714    4.362150
    2.900000    4.418968    6.650215    4.267437
    3.000000    4.238737    6.920716    4.154833
    3.100000    3.962856    7.121817    3.960281
    3.200000    3.689136    7.182041    3.731732
    3.300000    3.536419    7.051557    3.548682
    3.400000    3.571520    6.724835    3.455152
    3.500000    3.702816    6.284295    3.424052
    3.600000    3.742393    5.824568    3.382362
    3.700000    3.634850    5.367995    3.275199
    3.800000    3.454845    4.914181    3.100437
    3.900000    3.255190    4.516089    2.907757
    4.000000    3.061094    4.275038    2.757710
    4.100000    2.903119    4.244812    2.671617
    4.200000    2.779941    4.384803    2.631802
    4.300000    2.652152    4.612844    2.595532
    4.400000    2.498733    4.856950    2.505626
    4.500000    2.343538    5.082112    2.344616
    4.600000    2.199509    5.311376    2.152781
    4.700000    2.048413    5.598755    1.981174
    4.800000    1.883125    5.959981    1.857267
    4.900000    1.716359    6.329278    1.773493
    5.000000    1.571086    6.583926    1.695155
    5.100000    1.465794    6.619014    1.593503
    5.200000    1.400347    6.408310    1.474798
    5.300000    1.356770    6.012972    1.364171
    5.400000    1.312921    5.526532    1.273768
    5.500000    1.266009    5.034260    1.200953
    5.600000    1.224748    4.605826    1.143248
    5.700000    1.183342    4.243284    1.100976
    5.800000    1.133238    3.894227    1.068482
    5.900000    1.083226    3.538755    1.046684
    6.000000    1.046724    3.197078    1.046408
    6.100000    1.022736    2.889956    1.057533
    6.200000    0.997812    2.629648    1.052672
    6.300000    0.965372    2.416291    1.027211
    6.400000    0.936618    2.241290    1.000212
    6.500000    0.926003    2.104117    0.986366
    6.600000    0.933727    2.002911    0.982856
    6.700000    0.947090    1.922096    0.976220
    6.800000    0.957042    1.860902    0.964024
    6.900000    0.965311    1.839867    0.954475
    7.000000    0.974628    1.857018    0.947451
    7.100000    0.982439    1.878743    0.939950
    7.200000    0.987405    1.877356    0.935052
    7.300000    0.993511    1.846175    0.929327
    7.400000    1.003882    1.789204    0.910705
    7.500000    1.018387    1.723467    0.881415
    7.600000    1.028527    1.669953    0.860420
    7.700000    1.020713    1.624614    0.857899
    7.800000    0.997546    1.570853    0.867671
    7.900000    0.979658    1.513376    0.878665
    8.000000    0.978082    1.463556    0.878733
    8.100000    0.979065    1.416225    0.861584
    8.200000    0.967072    1.362790    0.836751
    8.300000    0.946390    1.304942    0.819707
    8.400000    0.924279    1.246960    0.814104
    8.500000    0.898982    1.192429    0.815387
    8.600000    0.875834    1.146188    0.824862
    8.700000    0.869440    1.106501    0.848966
    8.800000    0.888281    1.068572    0.895316
    8.900000    0.927597    1.036914    0.964554
    9.000000    0.980246    1.024554    1.039348
    9.100000    1.050525    1.044939    1.106060
    9.200000    1.141880    1.105249    1.172400
    9.300000    1.239258    1.197345    1.239454
    9.400000    1.325569    1.296313    1.292609
    9.500000    1.401317    1.378047    1.332014
    9.600000    1.462773    1.430208    1.381535
    9.700000    1.496957    1.453268    1.468666
    9.800000    1.532133    1.459344    1.594088
    9.900000    1.625863    1.459049    1.723253
   10.000000    1.799768    1.460510    1.829920
   10.100000    2.043667    1.472779    1.918923
   10.200000    2.321947    1.501426    2.010948
   10.300000    2.531588    1.549285    2.139292
   10.500000    2.425105    1.679031    2.470777
   11.000000    2.378123    2.167437    2.555113
   11.500000    2.572377    2.211822    2.730209
   12.000000    2.410953    1.902598    2.627904
   12.500000    2.241772    2.058908    2.276039
   13.000000    1.958343    1.991750    2.034334
   13.500000    1.599431    1.725023    1.858715
   14.000000    1.687911    1.472168    1.856059
   14.500000    1.550672    1.389634    1.558530
   15.000000    1.786660    1.324048    1.527369
   15.500000    1.793337    1.336205    1.307971
   16.000000    1.587972    1.318895    1.354499
   16.500000    1.342551    1.249820    1.521543
   17.000000    1.244610    1.201076    1.375620
   17.500000    1.187075    1.141467    1.168776
   18.000000    1.187531    1.077607    0.982707
   18.500000    1.106293    1.029649    1.131795
   19.000000    1.051364    0.922100    1.187325
   19.500000    0.954577    0.862324    0.956741
   20.000000    0.901469    0.834322    0.890645
```

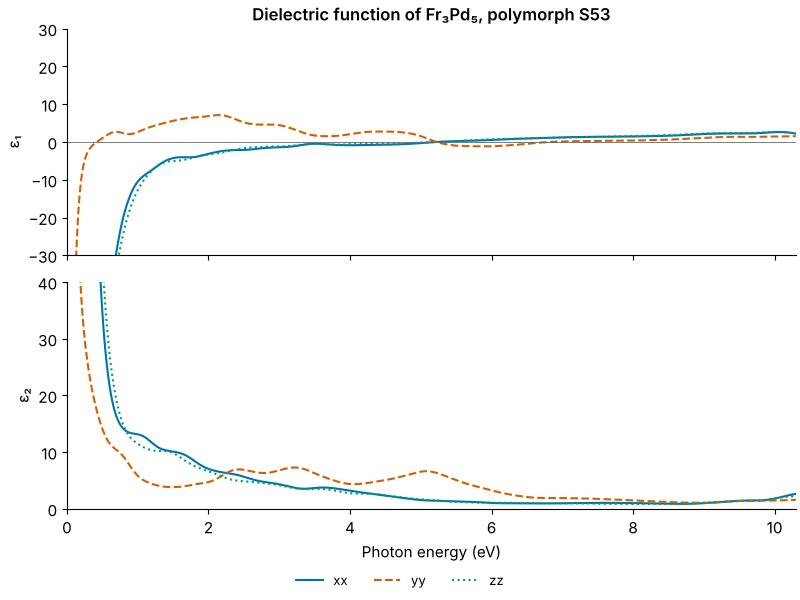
The real (top) and imaginary (bottom) diagonal parts of the dielectric tensor from independent transitions in r²SCAN+rVV10, with the free electrons' term. It is drawn from 0.1 eV, with the scales cut.

The table gives the tensor that results, in the axes above, each value as a mean over 0.02 eV. The complex index is n + ik = √ε, the absorption coefficient is α = 4πk/λ, and the reflectance face on is |(√ε − 1)/(√ε + 1)|². In the table n, k and α are those of the mean of the tensor's diagonal, and R is the mean over its three principal polarisations.

| Energy (eV) | ε₁ xx | ε₁ yy | ε₁ zz | ε₂ xx | ε₂ yy | ε₂ zz | n | k | α (1/µm) | R (%) |
| --- | --- | --- | --- | --- | --- | --- | --- | --- | --- | --- |
| 0.2 | -212.97 | -10.06 | -175.73 | 269.06 | 37.86 | 261.52 | 7.019 | 13.498 | 27.36 | 82.8 |
| 0.3 | -147.27 | -2.45 | -125.76 | 132.50 | 25.03 | 143.30 | 4.698 | 10.672 | 32.45 | 79.3 |
| 0.4 | -100.73 | -0.30 | -94.32 | 64.53 | 18.40 | 78.62 | 3.113 | 8.649 | 35.07 | 77.1 |
| 0.5 | -66.08 | 0.99 | -67.49 | 34.73 | 14.13 | 44.52 | 2.220 | 7.009 | 35.52 | 74.8 |
| 0.6 | -43.57 | 2.19 | -47.43 | 21.86 | 11.58 | 27.60 | 1.777 | 5.724 | 34.81 | 72.1 |
| 0.7 | -29.00 | 2.69 | -33.56 | 16.27 | 10.37 | 19.10 | 1.606 | 4.747 | 33.68 | 69.4 |
| 0.8 | -19.69 | 2.29 | -23.91 | 14.08 | 9.18 | 14.66 | 1.569 | 4.029 | 32.67 | 65.8 |
| 0.9 | -13.88 | 2.08 | -17.23 | 13.37 | 7.41 | 12.51 | 1.589 | 3.493 | 31.86 | 60.7 |
| 1.0 | -10.52 | 2.63 | -12.78 | 13.15 | 5.83 | 11.46 | 1.639 | 3.095 | 31.37 | 55.3 |
| 1.1 | -8.73 | 3.42 | -9.77 | 12.64 | 4.91 | 10.76 | 1.683 | 2.803 | 31.25 | 51.3 |
| 1.2 | -7.43 | 4.08 | -7.56 | 11.66 | 4.39 | 10.32 | 1.713 | 2.564 | 31.19 | 48.3 |
| 1.3 | -6.08 | 4.64 | -6.05 | 10.75 | 4.05 | 10.19 | 1.761 | 2.365 | 31.17 | 45.8 |
| 1.4 | -4.93 | 5.15 | -5.28 | 10.30 | 3.86 | 10.15 | 1.816 | 2.232 | 31.67 | 44.2 |
| 1.5 | -4.27 | 5.60 | -5.06 | 10.09 | 3.82 | 9.82 | 1.839 | 2.150 | 32.69 | 43.5 |
| 1.6 | -4.05 | 5.98 | -4.91 | 9.81 | 3.88 | 9.08 | 1.825 | 2.080 | 33.73 | 43.4 |
| 1.7 | -4.07 | 6.29 | -4.56 | 9.27 | 4.05 | 8.24 | 1.796 | 2.001 | 34.48 | 43.3 |
| 1.8 | -3.99 | 6.49 | -4.08 | 8.45 | 4.27 | 7.54 | 1.767 | 1.911 | 34.86 | 42.9 |
| 1.9 | -3.63 | 6.63 | -3.63 | 7.62 | 4.47 | 7.02 | 1.756 | 1.814 | 34.94 | 42.0 |
| 2.0 | -3.14 | 6.84 | -3.29 | 7.04 | 4.71 | 6.61 | 1.769 | 1.729 | 35.06 | 41.1 |
| 2.1 | -2.71 | 7.08 | -3.06 | 6.66 | 5.17 | 6.15 | 1.796 | 1.669 | 35.53 | 40.5 |
| 2.2 | -2.38 | 7.05 | -2.77 | 6.41 | 5.89 | 5.64 | 1.823 | 1.640 | 36.57 | 39.9 |
| 2.3 | -2.20 | 6.60 | -2.36 | 6.22 | 6.58 | 5.21 | 1.833 | 1.637 | 38.16 | 39.2 |
| 2.4 | -2.14 | 5.86 | -1.94 | 5.98 | 6.92 | 4.96 | 1.814 | 1.641 | 39.93 | 38.3 |
| 2.5 | -2.11 | 5.18 | -1.63 | 5.64 | 6.87 | 4.84 | 1.773 | 1.631 | 41.33 | 37.3 |
| 2.6 | -1.99 | 4.76 | -1.45 | 5.25 | 6.61 | 4.75 | 1.732 | 1.598 | 42.12 | 36.4 |
| 2.7 | -1.78 | 4.60 | -1.34 | 4.92 | 6.38 | 4.63 | 1.707 | 1.555 | 42.55 | 35.4 |
| 2.8 | -1.58 | 4.61 | -1.25 | 4.72 | 6.31 | 4.49 | 1.702 | 1.519 | 43.11 | 34.6 |
| 2.9 | -1.48 | 4.60 | -1.20 | 4.54 | 6.47 | 4.34 | 1.702 | 1.502 | 44.16 | 34.3 |
| 3.0 | -1.43 | 4.44 | -1.18 | 4.32 | 6.79 | 4.14 | 1.693 | 1.501 | 45.65 | 34.3 |
| 3.1 | -1.34 | 4.02 | -1.11 | 4.04 | 7.11 | 3.90 | 1.668 | 1.503 | 47.23 | 34.1 |
| 3.2 | -1.15 | 3.39 | -0.97 | 3.75 | 7.28 | 3.65 | 1.633 | 1.498 | 48.58 | 33.3 |
| 3.3 | -0.86 | 2.69 | -0.77 | 3.55 | 7.17 | 3.50 | 1.598 | 1.483 | 49.62 | 31.9 |
| 3.4 | -0.59 | 2.08 | -0.59 | 3.55 | 6.79 | 3.46 | 1.567 | 1.467 | 50.56 | 30.5 |
| 3.5 | -0.47 | 1.71 | -0.52 | 3.67 | 6.26 | 3.48 | 1.536 | 1.455 | 51.62 | 29.8 |
| 3.6 | -0.53 | 1.55 | -0.56 | 3.75 | 5.75 | 3.48 | 1.497 | 1.444 | 52.70 | 29.6 |
| 3.7 | -0.66 | 1.52 | -0.67 | 3.71 | 5.29 | 3.38 | 1.448 | 1.425 | 53.43 | 29.6 |
| 3.8 | -0.77 | 1.59 | -0.73 | 3.57 | 4.88 | 3.16 | 1.397 | 1.386 | 53.37 | 29.3 |
| 3.9 | -0.84 | 1.79 | -0.68 | 3.38 | 4.55 | 2.92 | 1.361 | 1.328 | 52.50 | 28.5 |
| 4.0 | -0.86 | 2.08 | -0.55 | 3.18 | 4.36 | 2.74 | 1.351 | 1.267 | 51.38 | 27.5 |
| 4.1 | -0.85 | 2.37 | -0.42 | 2.98 | 4.34 | 2.66 | 1.363 | 1.221 | 50.74 | 26.8 |
| 4.2 | -0.81 | 2.59 | -0.36 | 2.82 | 4.46 | 2.64 | 1.381 | 1.197 | 50.94 | 26.4 |
| 4.3 | -0.78 | 2.71 | -0.37 | 2.66 | 4.64 | 2.61 | 1.391 | 1.189 | 51.80 | 26.5 |
| 4.4 | -0.76 | 2.76 | -0.42 | 2.50 | 4.84 | 2.53 | 1.389 | 1.185 | 52.87 | 26.8 |
| 4.5 | -0.72 | 2.75 | -0.47 | 2.34 | 5.05 | 2.38 | 1.382 | 1.179 | 53.77 | 27.0 |
| 4.6 | -0.68 | 2.71 | -0.47 | 2.18 | 5.30 | 2.19 | 1.376 | 1.171 | 54.58 | 27.0 |
| 4.7 | -0.63 | 2.61 | -0.40 | 2.01 | 5.59 | 2.01 | 1.373 | 1.166 | 55.55 | 26.8 |
| 4.8 | -0.55 | 2.41 | -0.31 | 1.83 | 5.92 | 1.87 | 1.371 | 1.168 | 56.84 | 26.4 |
| 4.9 | -0.43 | 2.07 | -0.22 | 1.66 | 6.26 | 1.76 | 1.366 | 1.181 | 58.64 | 25.8 |
| 5.0 | -0.28 | 1.54 | -0.15 | 1.53 | 6.54 | 1.68 | 1.349 | 1.204 | 61.03 | 25.0 |
| 5.1 | -0.13 | 0.84 | -0.10 | 1.46 | 6.62 | 1.59 | 1.310 | 1.229 | 63.55 | 24.4 |
| 5.2 | -0.01 | 0.14 | -0.04 | 1.42 | 6.41 | 1.48 | 1.251 | 1.240 | 65.33 | 23.7 |
| 5.3 | 0.08 | -0.39 | 0.03 | 1.39 | 6.00 | 1.36 | 1.188 | 1.227 | 65.93 | 23.0 |
| 5.4 | 0.15 | -0.76 | 0.14 | 1.34 | 5.53 | 1.26 | 1.131 | 1.198 | 65.59 | 22.0 |
| 5.5 | 0.22 | -0.98 | 0.26 | 1.30 | 5.05 | 1.19 | 1.084 | 1.159 | 64.61 | 20.9 |
| 5.6 | 0.29 | -1.09 | 0.36 | 1.26 | 4.60 | 1.15 | 1.048 | 1.115 | 63.28 | 19.8 |
| 5.7 | 0.34 | -1.13 | 0.46 | 1.22 | 4.23 | 1.11 | 1.020 | 1.072 | 61.93 | 18.9 |
| 5.8 | 0.38 | -1.15 | 0.55 | 1.17 | 3.89 | 1.08 | 0.994 | 1.030 | 60.57 | 18.1 |
| 5.9 | 0.44 | -1.17 | 0.64 | 1.09 | 3.57 | 1.06 | 0.969 | 0.984 | 58.87 | 17.3 |
| 6.0 | 0.53 | -1.14 | 0.71 | 1.02 | 3.24 | 1.06 | 0.951 | 0.933 | 56.74 | 16.5 |
| 6.1 | 0.64 | -1.07 | 0.77 | 0.98 | 2.93 | 1.07 | 0.942 | 0.880 | 54.41 | 15.7 |
| 6.2 | 0.73 | -0.95 | 0.81 | 0.97 | 2.66 | 1.06 | 0.941 | 0.830 | 52.15 | 14.8 |
| 6.3 | 0.80 | -0.82 | 0.85 | 0.97 | 2.43 | 1.03 | 0.944 | 0.782 | 49.96 | 14.0 |
| 6.4 | 0.86 | -0.67 | 0.90 | 0.96 | 2.23 | 1.01 | 0.952 | 0.735 | 47.69 | 13.1 |
| 6.5 | 0.93 | -0.50 | 0.96 | 0.94 | 2.07 | 1.00 | 0.969 | 0.690 | 45.48 | 12.1 |
| 6.6 | 0.99 | -0.32 | 1.00 | 0.94 | 1.96 | 1.00 | 0.993 | 0.653 | 43.68 | 11.0 |
| 6.7 | 1.06 | -0.15 | 1.04 | 0.94 | 1.90 | 0.99 | 1.020 | 0.625 | 42.47 | 10.1 |
| 6.8 | 1.12 | -0.02 | 1.08 | 0.94 | 1.89 | 0.97 | 1.045 | 0.606 | 41.76 | 9.4 |
| 6.9 | 1.17 | 0.07 | 1.12 | 0.95 | 1.89 | 0.96 | 1.067 | 0.593 | 41.45 | 8.9 |
| 7.0 | 1.22 | 0.13 | 1.16 | 0.96 | 1.88 | 0.95 | 1.085 | 0.583 | 41.37 | 8.7 |
| 7.1 | 1.27 | 0.17 | 1.20 | 0.98 | 1.86 | 0.94 | 1.099 | 0.574 | 41.32 | 8.5 |
| 7.2 | 1.30 | 0.21 | 1.23 | 1.01 | 1.84 | 0.94 | 1.112 | 0.567 | 41.40 | 8.3 |
| 7.3 | 1.32 | 0.23 | 1.26 | 1.03 | 1.83 | 0.93 | 1.120 | 0.563 | 41.63 | 8.3 |
| 7.4 | 1.34 | 0.23 | 1.29 | 1.04 | 1.79 | 0.91 | 1.123 | 0.554 | 41.55 | 8.2 |
| 7.5 | 1.36 | 0.24 | 1.33 | 1.04 | 1.73 | 0.88 | 1.127 | 0.540 | 41.01 | 7.9 |
| 7.6 | 1.37 | 0.28 | 1.39 | 1.04 | 1.67 | 0.86 | 1.136 | 0.525 | 40.47 | 7.7 |
| 7.7 | 1.38 | 0.31 | 1.45 | 1.04 | 1.63 | 0.87 | 1.144 | 0.515 | 40.19 | 7.5 |
| 7.8 | 1.39 | 0.33 | 1.49 | 1.02 | 1.59 | 0.87 | 1.150 | 0.504 | 39.81 | 7.3 |
| 7.9 | 1.42 | 0.35 | 1.52 | 1.00 | 1.53 | 0.87 | 1.157 | 0.490 | 39.22 | 7.1 |
| 8.0 | 1.46 | 0.38 | 1.56 | 0.99 | 1.47 | 0.87 | 1.166 | 0.476 | 38.60 | 6.9 |
| 8.1 | 1.48 | 0.42 | 1.59 | 0.98 | 1.41 | 0.87 | 1.174 | 0.462 | 37.93 | 6.6 |
| 8.2 | 1.51 | 0.46 | 1.63 | 0.96 | 1.35 | 0.85 | 1.183 | 0.446 | 37.03 | 6.3 |
| 8.3 | 1.55 | 0.51 | 1.68 | 0.94 | 1.29 | 0.83 | 1.195 | 0.427 | 35.92 | 6.0 |
| 8.4 | 1.59 | 0.56 | 1.75 | 0.91 | 1.24 | 0.82 | 1.212 | 0.408 | 34.77 | 5.7 |
| 8.5 | 1.65 | 0.62 | 1.83 | 0.89 | 1.18 | 0.82 | 1.232 | 0.391 | 33.67 | 5.4 |
| 8.6 | 1.72 | 0.70 | 1.91 | 0.87 | 1.13 | 0.83 | 1.257 | 0.375 | 32.69 | 5.2 |
| 8.7 | 1.81 | 0.78 | 1.99 | 0.86 | 1.09 | 0.85 | 1.287 | 0.363 | 32.01 | 5.1 |
| 8.8 | 1.91 | 0.87 | 2.07 | 0.87 | 1.07 | 0.89 | 1.321 | 0.357 | 31.86 | 5.1 |
| 8.9 | 2.01 | 0.96 | 2.15 | 0.91 | 1.05 | 0.95 | 1.356 | 0.359 | 32.36 | 5.2 |
| 9.0 | 2.10 | 1.07 | 2.22 | 0.98 | 1.05 | 1.03 | 1.389 | 0.367 | 33.47 | 5.5 |
| 9.1 | 2.18 | 1.17 | 2.26 | 1.06 | 1.07 | 1.11 | 1.420 | 0.381 | 35.15 | 5.8 |
| 9.2 | 2.24 | 1.27 | 2.29 | 1.16 | 1.13 | 1.19 | 1.447 | 0.401 | 37.43 | 6.2 |
| 9.3 | 2.26 | 1.34 | 2.30 | 1.26 | 1.22 | 1.27 | 1.465 | 0.426 | 40.18 | 6.6 |
| 9.4 | 2.26 | 1.36 | 2.30 | 1.34 | 1.30 | 1.33 | 1.475 | 0.450 | 42.84 | 7.0 |
| 9.5 | 2.26 | 1.35 | 2.30 | 1.41 | 1.36 | 1.36 | 1.478 | 0.466 | 44.88 | 7.3 |
| 9.6 | 2.25 | 1.34 | 2.33 | 1.45 | 1.39 | 1.38 | 1.482 | 0.474 | 46.09 | 7.5 |
| 9.7 | 2.27 | 1.35 | 2.41 | 1.46 | 1.39 | 1.41 | 1.494 | 0.474 | 46.65 | 7.6 |
| 9.8 | 2.36 | 1.37 | 2.51 | 1.47 | 1.40 | 1.49 | 1.520 | 0.478 | 47.51 | 7.9 |
| 9.9 | 2.51 | 1.40 | 2.59 | 1.57 | 1.43 | 1.64 | 1.554 | 0.497 | 49.91 | 8.5 |
| 10.0 | 2.62 | 1.43 | 2.61 | 1.79 | 1.45 | 1.83 | 1.583 | 0.534 | 54.11 | 9.2 |
| 10.1 | 2.64 | 1.46 | 2.55 | 2.08 | 1.48 | 2.01 | 1.599 | 0.581 | 59.51 | 9.9 |
| 10.2 | 2.50 | 1.49 | 2.45 | 2.39 | 1.52 | 2.14 | 1.596 | 0.631 | 65.28 | 10.6 |
| 10.5 | 1.66 | 1.60 | 2.24 | 2.43 | 1.69 | 2.36 | 1.528 | 0.707 | 75.20 | 11.3 |
| 11.0 | 1.73 | 1.37 | 1.89 | 2.35 | 2.14 | 2.54 | 1.506 | 0.778 | 86.77 | 12.6 |
| 11.5 | 1.24 | 0.99 | 1.25 | 2.53 | 2.22 | 2.75 | 1.399 | 0.893 | 104.13 | 14.6 |
| 12.0 | 0.91 | 0.79 | 0.79 | 2.42 | 1.90 | 2.63 | 1.283 | 0.903 | 109.79 | 14.8 |
| 12.5 | 0.69 | 0.78 | 0.63 | 2.25 | 2.06 | 2.27 | 1.225 | 0.896 | 113.49 | 14.8 |
| 13.0 | 0.37 | 0.47 | 0.41 | 1.98 | 1.97 | 2.02 | 1.107 | 0.900 | 118.55 | 15.6 |
| 13.5 | 0.50 | 0.26 | 0.50 | 1.62 | 1.73 | 1.89 | 1.053 | 0.829 | 113.41 | 14.1 |
| 14.0 | 0.55 | 0.21 | 0.26 | 1.65 | 1.49 | 1.84 | 1.008 | 0.822 | 116.70 | 14.5 |
| 14.5 | 0.72 | 0.35 | 0.32 | 1.52 | 1.38 | 1.55 | 1.005 | 0.739 | 108.56 | 12.2 |
| 15.0 | 0.64 | 0.39 | 0.29 | 1.87 | 1.33 | 1.55 | 1.021 | 0.775 | 117.90 | 13.0 |
| 15.5 | 0.38 | 0.45 | 0.36 | 1.77 | 1.33 | 1.27 | 0.977 | 0.745 | 117.12 | 12.4 |
| 16.0 | 0.11 | 0.36 | 0.52 | 1.57 | 1.32 | 1.39 | 0.947 | 0.753 | 122.07 | 13.2 |
| 16.5 | 0.17 | 0.31 | 0.32 | 1.33 | 1.28 | 1.51 | 0.914 | 0.753 | 125.97 | 13.6 |
| 17.0 | 0.21 | 0.23 | 0.15 | 1.25 | 1.19 | 1.37 | 0.861 | 0.738 | 127.24 | 14.1 |
| 17.5 | 0.16 | 0.21 | 0.08 | 1.26 | 1.13 | 1.17 | 0.822 | 0.722 | 128.13 | 14.4 |
| 18.0 | 0.12 | 0.21 | 0.22 | 1.17 | 1.10 | 1.00 | 0.804 | 0.679 | 123.89 | 13.4 |
| 18.5 | 0.14 | 0.14 | 0.31 | 1.08 | 1.03 | 1.12 | 0.804 | 0.670 | 125.59 | 13.3 |
| 19.0 | 0.09 | 0.12 | 0.16 | 1.03 | 0.91 | 1.13 | 0.760 | 0.674 | 129.78 | 14.5 |
| 19.5 | 0.09 | 0.17 | 0.04 | 0.97 | 0.86 | 1.02 | 0.725 | 0.653 | 129.12 | 14.7 |
| 20.0 | 0.07 | 0.12 | 0.13 | 0.90 | 0.84 | 0.87 | 0.702 | 0.621 | 125.81 | 14.4 |

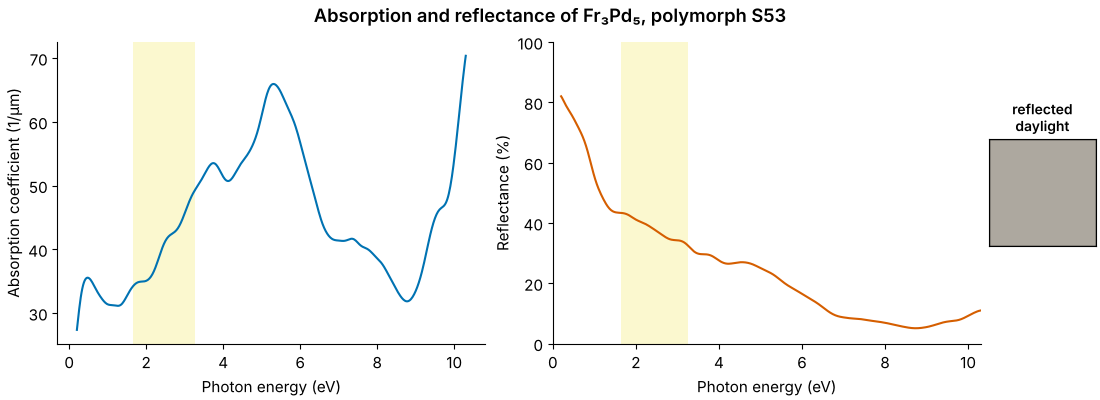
The absorption coefficient of the mean permittivity (left), and the reflectance face on as a mean over polarisations, smoothed by 0.05 eV (middle). Yellow marks the visible range. The square is the colour of reflected daylight.

Reflected daylight has the CIELAB coordinates L* 69, a* 0, b* 5, which is grey.

### Energy loss and films

A fast electron loses energy in proportion to −Im(1/ε), which peaks at a plasmon, where ε₁ passes through zero. A peak at which ε₁ stays far from zero comes from transitions between bands, and the main plasmon can lie above the range shown. Local fields, which are left out, move such peaks. The curve is highest near the end of its range, and isn't reliable there, since local fields can damp such a rise strongly and the calculated bands are running out.

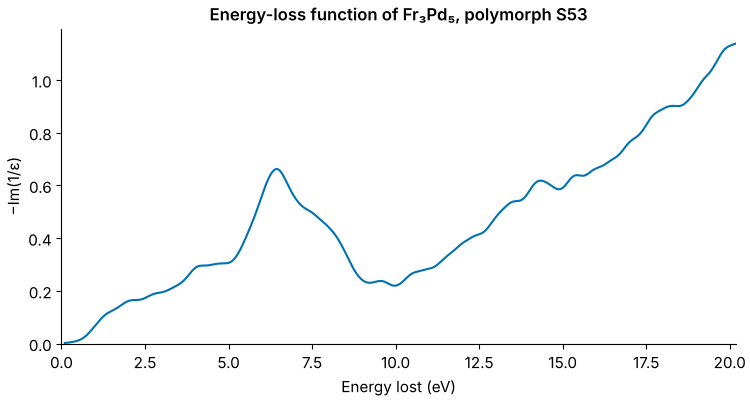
The loss function of the mean permittivity, as fast electrons would see it at small angles, smoothed by 0.1 eV.

| Peak (eV) | −Im(1/ε) | ε₁ there | ε₂ there |
| --- | --- | --- | --- |
| 6.44 | 0.66 | 0.40 | 1.37 |

A free-standing film of thickness d passes the share |(1 − r²) e^(iδ) / (1 − r² e^(2iδ))|² of the light, with r = (√ε − 1)/(√ε + 1) and δ = 2π √ε d/λ. The table gives it in %, for the mean permittivity.

| Wavelength (nm) | 5 nm | 20 nm | 50 nm |
| --- | --- | --- | --- |
| 193 | 80.5 | 44.0 | 11.7 |
| 248 | 68.6 | 28.0 | 5.1 |
| 355 | 69.5 | 29.9 | 7.3 |
| 405 | 69.9 | 30.8 | 8.5 |
| 486 | 71.4 | 32.8 | 10.1 |
| 589 | 74.3 | 36.8 | 13.0 |
| 656 | 75.1 | 37.7 | 13.3 |
| 1064 | 77.6 | 40.5 | 14.5 |
| 1550 | 77.2 | 37.0 | 11.2 |
| 2500 | 65.6 | 21.2 | 4.6 |

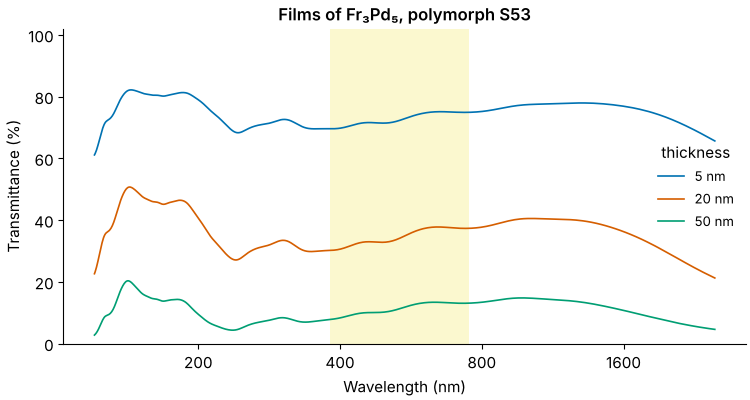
The transmittance of free-standing films of fine grains. Yellow marks the visible range.

### Error bars

Each value was found again on each mesh alone. Its error bar is their standard deviation. The meshes are close to each other, and all have the same count along a₃, so that covers only part of the sampling's error, and not the smearing, the functional or the assumed damping. Every mesh has the carriers' plasma energies, whose own error is left out.

|  | Value | 6×3×3 | 6×4×3 | 7×4×3 | ± |
| --- | --- | --- | --- | --- | --- |
| Plasma edge along x, where ε₁ first rises through zero (eV) | 5.21 | 5.19 | 5.23 | 5.21 | 0.02 |
| Plasma edge along y, where ε₁ first rises through zero (eV) | 0.42 | 0.35 | 0.50 | 0.32 | 0.10 |
| Plasma edge along z, where ε₁ first rises through zero (eV) | 5.26 | 5.26 | 5.30 | 5.23 | 0.04 |
| Reflectance at 450 nm (%) | 34.9 | 34.7 | 35.8 | 34.3 | 0.8 |
| Reflectance at 589 nm (%) | 40.4 | 39.8 | 40.7 | 40.9 | 0.6 |
| Reflectance at 1550 nm (%) | 65.8 | 66.3 | 66.2 | 65.0 | 0.7 |



### Limits

n, k, α, the loss function and the films use the plain mean of ε, which is rough wherever ε₁ has unlike signs along the axes.

Further known sources of error: the limited number of empty bands.
